# The statistical mechanics of Eu3Nb4CrO16

The nominal charges in Eu3Nb4CrO16 are Eu +3, Nb +5, Cr +3 and O -2. This works out the orderings within each of its polymorphs, which polymorph is lowest at each temperature, and whether it would split into other compounds. These energies come from a learned interatomic potential, not from DFT, and are for static structures at zero pressure. Heights are in meV per atom above the lowest state that the search found. A structure is given by its space group, its conventional cell in Å and degrees, and one atom of each site, with its Wyckoff position and fractional coordinates. Wave vectors and meshes refer to the primitive cell that was calculated, which isn't always the one printed. An atom's neighbours are those within 1.2 times the distance of its nearest, with each distance scaled by the two atoms' covalent radii, and any within the sum of those radii.

## Exchanges

The energy in eV to exchange two atoms and relax, from the cheapest to the dearest exchange tried:
In S1, in a cell of 48 atoms: Cr with Nb, 1.10 to 3.32; Cr with Eu, 1.69 to 1.85; Nb with Eu, 1.49 to 4.73.
In S2, in a cell of 48 atoms: Cr with Nb, 1.10 to 3.37; Cr with Eu, 1.49 to 2.30; Nb with Eu, 1.57 to 4.79.
In S3, in a cell of 48 atoms: Cr with Nb, 1.09 to 3.27; Cr with Eu, 1.70 to 2.17; Nb with Eu, 1.48 to 5.12.
In S4, in a cell of 48 atoms: Cr with Nb, 0.92 to 3.16; Cr with Eu, 1.78 to 2.20; Nb with Eu, 1.75 to 5.22.
In S5, in a cell of 48 atoms: Cr with Nb, 0.97 to 3.22; Cr with Eu, 2.14 to 2.32; Nb with Eu, 1.43 to 5.23.
In S6, in a cell of 48 atoms: Cr with Nb, 1.10 to 3.36; Cr with Eu, 1.90 to 2.41; Nb with Eu, 1.51 to 4.93.
In S7, in a cell of 48 atoms: Cr with Nb, 0.97 to 3.21; Cr with Eu, 2.08 to 2.45; Nb with Eu, 1.85 to 5.23.
In S8, in a cell of 48 atoms: Cr with Nb, 0.86 to 1.57; Cr with Eu, 1.00 to 1.63; Nb with Eu, 1.74 to 2.88.
In S9, in a cell of 48 atoms: Cr with Nb, 1.02 to 3.28; Cr with Eu, 1.26 to 1.48; Nb with Eu, 1.43 to 4.86.
In S10, in a cell of 48 atoms: Cr with Nb, 1.08 to 3.53; Cr with Eu, 1.48 to 2.35; Nb with Eu, 1.34 to 4.75.
In S11, in a cell of 48 atoms: Cr with Nb, 0.79 to 1.59; Cr with Eu, 0.80 to 1.81; Nb with Eu, 2.12 to 3.89.
In S12, in a cell of 48 atoms: Cr with Nb, 0.90 to 3.04; Cr with Eu, 1.78 to 2.27; Nb with Eu, 1.88 to 5.48.

## Competing phases

145 phases of these elements were relaxed in the same potential. They are known or predicted structures, some with an element swapped. The lowest mixture of them with the composition Eu3Nb4CrO16, by shares of the atoms, with formation energies in eV per atom:
0.7500 of EuNbO4 (C2/c), -3.2477
0.2500 of NbCrO4 (Pbcn), -2.6068
The mixture's formation energy is -3.0875 and that of the lowest state of Eu3Nb4CrO16 is -3.0870 eV per atom, so the crystal lies 0.5 meV/atom above the mixture at 0 K, without zero-point energy. At 0 K in this potential, Eu3Nb4CrO16 is unstable against decomposition into EuNbO4 and NbCrO4. A competing phase that the list lacks would raise that height.

Other phases, with the space group that each started in, its formation energy in eV per atom and its height in meV per atom above that mixture's plane, which isn't unique, as the mixture has fewer phases than elements:
Cr2O3 (R-3c) -2.282, 0
EuNb2O6 (Pnma) -3.079, 0
EuNbO4 (P2/c) -3.247, +1
NbCrO4 (C2/m) -2.605, +2
NbCrO4 (I41md) -2.604, +3
NbO2 (I41/a) -2.730, +11
NbO2 (P21/c) -2.730, +11
EuNb2O6 (Pbcn) -3.066, +12
NbO2 (I41/a) -2.728, +13
Nb2O5 (C2/c) -2.814, +24
EuNb2O6 (Pbam) -3.053, +26
EuNb8O14 (Pbam) -2.720, +34
Nb12O29 (Cmcm) -2.788, +37
Nb12O29 (C2/m) -2.787, +37
Nb2O5 (C2/m) -2.799, +39
Nb2O5 (C2/m) -2.797, +42
Cr2O3 (Pbcn) -2.238, +44
Nb2O5 (P2) -2.794, +44
NbO2 (P21/c) -2.688, +53
Cr2O3 (Ia-3) -2.227, +55
Eu2Nb2O7 (Cmc21) -3.175, +56
Nb3O7 (I4/mmm) -2.752, +57
Eu2Nb2O7 (Cmcm) -3.170, +61
EuNb4O8 (Cm) -2.801, +69
Cr2O3 (R-3) -2.212, +70
Eu4Nb5O15 (C2/m) -3.086, +76
Eu2NbCrO6 (P21/c) -3.053, +79
Eu2NbCrO6 (Fm-3m) -3.047, +84
Nb6O13 (C2/m) -2.689, +88
Nb7O13 (P1) -2.618, +89
Eu6Nb7O21 (R-3) -3.087, +90
Nb2O3 (R-3) -2.508, +97
Nb7O13 (P-1) -2.609, +98
Eu5Nb4O15 (P-3m1) -3.189, +100
Eu7Nb6O21 (R-3) -3.166, +101
EuNb5O8 (P4/m) -2.662, +102
Nb5O9 (P1) -2.587, +105
Nb6O11 (P-1) -2.592, +110
Nb5O12 (P1) -2.711, +111
EuCrO3 (Pnma) -2.939, +112
EuNb2O4 (Pbcm) -2.865, +116
Nb2O3 (C2/c) -2.489, +116
Cr3O4 (I41/amd) -2.083, +117
Nb4O7 (P-1) -2.561, +118
Nb5O9 (P-1) -2.568, +124
EuNbO3 (Pnma) -3.077, +135
EuNbO3 (Imma) -3.077, +136
EuNbO3 (I4/mcm) -3.077, +136
Eu2Nb5O9 (P4/mmm) -2.768, +140
EuNbO3 (Pm-3m) -3.071, +142
EuNb4O6 (P4/mmm) -2.621, +148
EuCrO3 (R-3c) -2.902, +149
Nb4O5 (P42/nmc) -2.362, +152
Eu3NbO7 (Cmcm) -3.355, +153
Eu3NbO7 (P-1) -3.351, +157
Nb4O5 (Cmmm) -2.356, +158
EuNb7O9 (P4/mmm) -2.477, +162
Eu3NbO7 (Cmcm) -3.345, +162
EuCr2O4 (Pmmn) -2.587, +163
EuCr2O4 (Pnma) -2.564, +186
NbO (Pm-3m) -2.203, +197
Cr3O5 (C2/c) -2.140, +213
Eu4Cr4O11 (Pm) -2.794, +238
Eu4Nb2O9 (P63/m) -3.175, +240
Eu3NbO6 (P21/c) -3.265, +252
EuCrO3 (Pm-3m) -2.772, +279
Cr4O7 (P-1) -2.086, +299
Eu2CrO4 (I4/mmm) -2.976, +323
Cr5O9 (P-1) -2.057, +347
Eu2NbO4 (I4/mmm) -3.062, +352
Eu5Nb2O10 (Cmc21) -3.111, +363
Eu6NbO12 (R-3) -3.265, +364
Eu2O3 (Ia-3) -3.445, +375
Cr6O11 (P-1) -2.040, +377
Eu3CrO6 (Cmc21) -3.057, +378
Eu2Cr2O5 (Ima2) -2.621, +389
Cr7O13 (P-1) -2.028, +397
Eu2O3 (C2/m) -3.421, +399
Eu2O3 (P-3m1) -3.418, +402
Cr6O11 (P63/mmc) -2.005, +412
Eu2Cr2O7 (Fd-3m) -2.666, +419
Eu5Cr2O12 (C2/m) -2.950, +435
Eu3Cr2O8 (P-1) -2.770, +443
CrO2 (P42/mnm) -1.962, +511
CrO2 (Pnnm) -1.962, +511
CrO2 (P-421m) -1.962, +511
Eu3O4 (Pnma) -3.335, +513
Eu2CrO3 (Immm) -2.710, +568
Cr (Im-3m) 0.000, +569
EuCrO4 (I41/a) -2.527, +586
Eu6CrO12 (R-3) -2.996, +591
EuCrO4 (I41/amd) -2.522, +591
CrO2 (Pnma) -1.866, +607
EuCrO4 (P21/c) -2.501, +612
Eu2CrO6 (C2/c) -2.700, +627
Cr (Pm-3n) 0.131, +700
Eu6O7 (C2/m) -3.137, +744
Eu7O12 (R-3) -3.037, +752
Eu2Cr3O12 (Fddd) -2.197, +840
EuO (Fm-3m) -3.075, +844
EuO2 (C2/m) -2.906, +848
Eu9O16 (P-1) -2.928, +853
Cr5O12 (Pbcn) -1.727, +858
NbCr2 (Fd-3m) 0.021, +858
NbCr2 (P63/mmc) 0.025, +863
NbCr2 (P63/mmc) 0.031, +869
EuO (Cmcm) -3.049, +870
NbCr3 (Fm-3m) 0.104, +874
Eu5O9 (I-4) -2.878, +900
EuO (P63/mmc) -3.011, +908
EuO (P63mc) -3.006, +913
Cr (Cmcm) 0.366, +935
Cr2O5 (Pmmn) -1.669, +939
Cr2O5 (Cmcm) -1.647, +962
Nb6Cr7 (R-3m) 0.050, +991
Cr2O5 (P-1) -1.615, +993
Cr8O21 (P-1) -1.620, +1016
Nb6O (C2/m) -0.623, +1046
Cr3O8 (Pnnm) -1.572, +1073
Cr3O8 (C2/m) -1.558, +1087
Cr3O8 (C2/m) -1.517, +1129
CrO3 (Ama2) -1.461, +1249
CrO3 (C2/c) -1.456, +1254
CrO3 (P-1) -1.417, +1294
Nb3Cr (Fm-3m) 0.121, +1295
Nb5Cr (Cmmm) 0.083, +1324
Nb (Im-3m) 0.000, +1376
Nb (R-3m) 0.000, +1376
Nb (P-1) 0.166, +1542
Nb (Fm-3m) 0.314, +1690
O2 (C2/m) 0.000, +3424
O2 (P41212) 0.003, +3427
Eu (P63/mmc) 0.000, +4415
Eu (Cmcm) 0.000, +4415
Eu (Fm-3m) 0.003, +4417

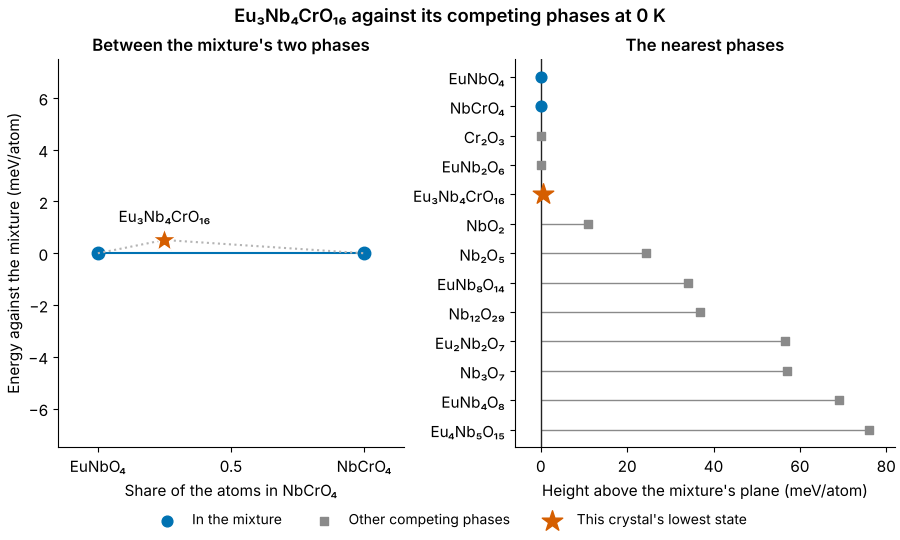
At 0 K the lowest state of Eu3Nb4CrO16 lies 0.5 meV/atom above the lowest mixture of the competing phases that were tried, which by shares of the atoms is 75% EuNbO4 and 25% NbCrO4. On the right, the lowest form of each nearby phase is set against a plane through the mixture's energies. With fewer phases than elements that plane isn't unique, so the other phases' heights depend on its choice.

## The polymorphs against temperature

A polymorph is one ordered structure, or one framework with all its orderings, and states of nearly the same structure count as one. Its free energy is its static energy, with the free energy of its own orderings if it has any, plus harmonic vibrations, which for a framework are interpolated between those of up to three orderings. The symmetry copies of a framework's lowest ordering don't count as entropy in it. Polymorphs don't mix: at each temperature the crystal takes the one of lowest free energy. The harmonic estimate flatters floppy frameworks, above all when hot, and knows nothing of melting. Orderings are worked out for only a few frameworks at most, so any other polymorph has no entropy of mixing, and its free energy is an upper bound.

In this potential, at 100, 200, 300, 450, 600, 750 and 900 K Eu3Nb4CrO16 is within 5 meV/atom of EuNbO4 and NbCrO4, which is taken as too close to call. The products are the lowest mixture of the competing phases at each temperature, as ordered harmonic solids or ideal gases at 1 bar. There are no liquids, so a temperature at which a gas appears is rough. They form no solid solutions, which flatters a hot crystal. Nothing here says how fast it would split.

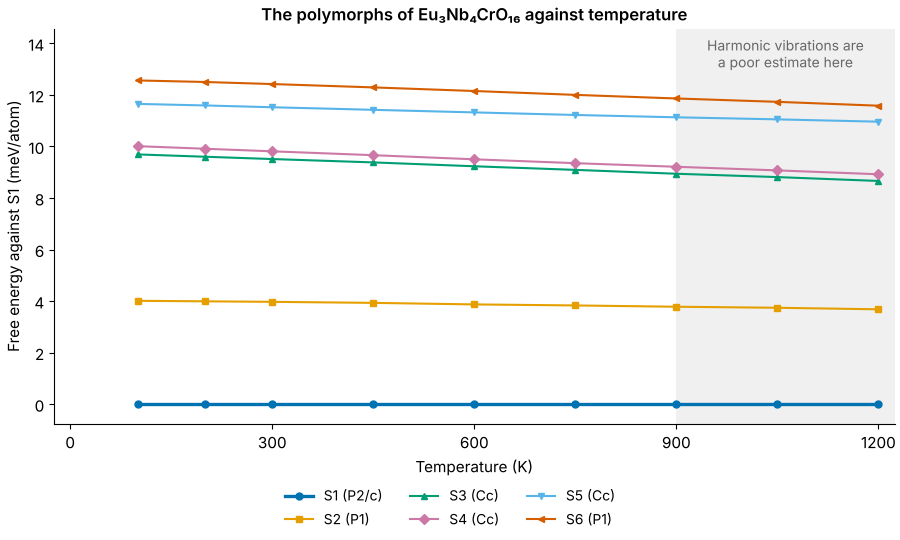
The free energies of the 6 polymorphs that come nearest to the lowest at some temperature up to 900 K, each with harmonic vibrations and any orderings of its own. The lowest is S1 from 100 to 900 K. The next is S2 at 300 K, 4.0 meV/atom higher, and S2 at 900 K, 3.8 meV/atom higher.

